# Field gradients at the nuclei: RbCu2BO3, polymorph S3

The nominal charges in RbCu2BO3 are Rb +1, Cu +1, B +3 and O -2.

A nucleus with a spin above 1/2 isn't spherical, so its energy depends on its direction in the gradient of the electric field at its site. That gradient is a traceless tensor, zero at a cubic site, and comes mostly from the atom's own p and d electrons close to the nucleus. It is therefore a sensitive mark of how a site is bonded. Its principal values are ordered so that |Vxx| ≤ |Vyy| ≤ |Vzz|, and it is described by Vzz and the asymmetry η = |Vxx − Vyy|/|Vzz|. The sign of Vzz means little where η is near 1.

VASP finds the tensor from the all-electron density that the PAW method rebuilds inside each atom. The structures are held as they were relaxed in r²SCAN+rVV10, and the dispersion term, which hardly touches the density, is left out here. Each run is made in r²SCAN and again in LAK, a meta-GGA of another design, and the difference is the error bar. Each functional has its own zero of total energy, so the two energies can't be compared. The bar shows how far a value hangs on the functional, and leaves out the error of the structure, vibrations and spin–orbit coupling. Like atoms' values are averaged. A gradient under 0.005×10²¹ V/m² is within the numerical noise, and gets no η or coupling.

The coupling C_Q = eQVzz/h sets the levels of H = h C_Q [3Iz² − I(I + 1) + η(Ix² − Iy²)]/(4I(2I − 1)), whose transitions in no magnetic field are the lines of quadrupole resonance. Nuclear constants, which are inputs: ¹¹B, spin 3/2, Q = 40.59 mb; ¹⁷O, spin 5/2, Q = -25.6 mb; ⁶³Cu, spin 3/2, Q = -220 mb; ⁸⁷Rb, spin 3/2, Q = 133.5 mb.

Polymorph S3 has the space group C2221 and 28 atoms in its cell.

For reference, RbBO2 and Cu2O are relaxed in the same way and put through the same calculation. They made up the lowest mixture of competing phases at 0 K in the learned potential of the structure search. DFT may favour another mixture, so a sample that split could hold other phases, with other spectra.

## RbCu2BO3, polymorph S3

Within 0.02 Å its space group is C2221, and its cell of 28 atoms has these vectors in Å, which fix x, y and z: a₁ = (3.9854, -5.6622, 0.0000); a₂ = (3.9854, 5.6622, 0.0000); a₃ = (0.0000, 0.0000, 9.9431). Each atom's number in VASP's tables for this cell (a supercell has its own), its site and its fractional coordinates are:

```
  1 B1    0.84169 0.58069 0.25614
  2 B1    0.58069 0.84169 0.74386
  3 B1    0.15831 0.41931 0.75614
  4 B1    0.41931 0.15831 0.24386
  5 O1    0.01553 0.47745 0.68848
  6 O1    0.47745 0.01553 0.31152
  7 O2    0.33316 0.27920 0.32045
  8 O3    0.18207 0.43680 0.89138
  9 O3    0.43680 0.18207 0.10862
 10 O2    0.27920 0.33316 0.67955
 11 O2    0.66684 0.72080 0.82045
 12 O3    0.81793 0.56320 0.39138
 13 O2    0.72080 0.66684 0.17955
 14 O3    0.56320 0.81793 0.60862
 15 O1    0.98447 0.52255 0.18848
 16 O1    0.52255 0.98447 0.81152
 17 Cu1   0.32928 0.32928 0.50000
 18 Cu2   0.33311 0.33311 0.00000
 19 Cu1   0.67072 0.67072 0.00000
 20 Cu2   0.66689 0.66689 0.50000
 21 Cu3   0.58110 0.82551 0.24947
 22 Cu3   0.82551 0.58110 0.75053
 23 Cu3   0.41890 0.17450 0.74947
 24 Cu3   0.17450 0.41890 0.25053
 25 Rb1   0.19365 0.80233 0.50300
 26 Rb1   0.80635 0.19767 0.00300
 27 Rb1   0.19767 0.80635 0.99700
 28 Rb1   0.80233 0.19365 0.49700
```

| Site | Atoms in the cell | Neighbours (within 1.2 times either atom's nearest, as they are or scaled by covalent radii, with no atom but hydrogen between; a cation among anions lists only those) |
| --- | --- | --- |
| B1 | 4 | 3 O at 1.36–1.40 Å |
| O1 | 4 | 1 B at 1.36 Å; 1 Cu at 1.81 Å; 2 Rb at 2.78–2.85 Å |
| O2 | 4 | 1 B at 1.40 Å; 2 Cu at 1.82–1.83 Å |
| O3 | 4 | 1 B at 1.36 Å; 1 Cu at 1.81 Å; 2 Rb at 2.73–2.80 Å |
| Cu1 | 2 | 2 O at 1.82 Å |
| Cu2 | 2 | 2 O at 1.81 Å |
| Cu3 | 4 | 2 O at 1.81–1.83 Å |
| Rb1 | 4 | 4 O at 2.73–2.85 Å |

The main run is in r²SCAN, on a 4×4×3 mesh of k-points. Its settings, its last cycles and its gradients are:

```
ENCUT = 600
LASPH = True
EDIFF = 5.6e-06
ISMEAR = 0
SIGMA = 0.03
METAGGA = R2SCAN
LEFG = True

       N       E                     dE             d eps       ncg     rms          rms(c)
DAV:  18    -0.295494742568E+03    0.39808E-03   -0.53302E-04  5328   0.148E-01    0.481E-01
DAV:  19    -0.295494627829E+03    0.11474E-03   -0.26611E-04  5488   0.841E-02    0.122E-01
DAV:  20    -0.295494631990E+03   -0.41609E-05   -0.23423E-05  3840   0.289E-02
   1 F= -.29549463E+03 E0= -.29549463E+03  d E =-.548380E-15

Electric field gradients (V/A^2)
---------------------------------------------------------------------
 ion       V_xx      V_yy      V_zz      V_xy      V_xz      V_yz
---------------------------------------------------------------------
   1      22.572    -8.876   -13.696     7.976     5.603    -2.843
   2      22.572    -8.876   -13.696    -7.976    -5.603    -2.843
   3      22.572    -8.876   -13.696     7.976    -5.603     2.843
   4      22.572    -8.876   -13.696    -7.976     5.603     2.843
   5     -13.101    62.473   -49.372   -26.824    -2.274   -17.565
   6     -13.101    62.473   -49.372    26.824     2.274   -17.565
   7     -61.694    48.235    13.459     0.812    20.346    34.812
   8     -20.449   -30.124    50.573     5.486    14.988   -44.330
   9     -20.449   -30.124    50.573    -5.486   -14.988   -44.330
  10     -61.694    48.235    13.459    -0.812   -20.346    34.812
  11     -61.694    48.235    13.459     0.812   -20.346   -34.812
  12     -20.449   -30.124    50.573     5.486   -14.988    44.330
  13     -61.694    48.235    13.459    -0.812    20.346   -34.812
  14     -20.449   -30.124    50.573    -5.486    14.988    44.330
  15     -13.101    62.473   -49.372   -26.824     2.274    17.565
  16     -13.101    62.473   -49.372    26.824    -2.274    17.565
  17      22.451    60.818   -83.268     0.000     0.000   -41.047
  18      46.783   -33.843   -12.940    -0.000    -0.000    77.762
  19      22.451    60.818   -83.268     0.000    -0.000    41.047
  20      46.783   -33.843   -12.940    -0.000     0.000   -77.762
  21      40.521   -83.138    42.616   -20.103     0.555   -43.308
  22      40.521   -83.138    42.616    20.103    -0.555   -43.308
  23      40.521   -83.138    42.616   -20.103    -0.555    43.308
  24      40.521   -83.138    42.616    20.103     0.555    43.308
  25     -69.941    56.977    12.964    50.314    24.333    38.216
  26     -69.941    56.977    12.964    50.314   -24.333   -38.216
  27     -69.941    56.977    12.964   -50.314    24.333   -38.216
  28     -69.941    56.977    12.964   -50.314   -24.333    38.216
```

For an error bar it is repeated in LAK, on a 4×4×3 mesh of k-points. Its settings, its last cycles and its gradients are:

```
ENCUT = 600
LASPH = True
EDIFF = 5.6e-06
ISMEAR = 0
SIGMA = 0.03
METAGGA = LAK
LEFG = True

       N       E                     dE             d eps       ncg     rms          rms(c)
DAV:  61     0.305275612563E+02   -0.29997E-04   -0.18140E-06  2272   0.107E-02    0.176E-02
DAV:  62     0.305276509301E+02    0.89674E-04   -0.13972E-06  2264   0.106E-02    0.210E-02
DAV:  63     0.305276454108E+02   -0.55193E-05   -0.87055E-07  2264   0.588E-03
   1 F= 0.30527645E+02 E0= 0.30527645E+02  d E =-.572207E-18

Electric field gradients (V/A^2)
---------------------------------------------------------------------
 ion       V_xx      V_yy      V_zz      V_xy      V_xz      V_yz
---------------------------------------------------------------------
   1      22.974    -9.107   -13.867     8.114     5.694    -2.757
   2      22.974    -9.107   -13.867    -8.114    -5.694    -2.757
   3      22.974    -9.107   -13.867     8.114    -5.694     2.757
   4      22.974    -9.107   -13.867    -8.114     5.694     2.757
   5     -11.456    59.561   -48.105   -25.805    -1.839   -19.844
   6     -11.456    59.561   -48.105    25.805     1.839   -19.844
   7     -57.879    46.728    11.151     0.711    19.682    35.653
   8     -19.160   -32.207    51.367     6.048    14.575   -41.334
   9     -19.160   -32.207    51.367    -6.048   -14.575   -41.334
  10     -57.879    46.728    11.151    -0.711   -19.682    35.653
  11     -57.879    46.728    11.151     0.711   -19.682   -35.653
  12     -19.160   -32.207    51.367     6.048   -14.575    41.334
  13     -57.879    46.728    11.151    -0.711    19.682   -35.653
  14     -19.160   -32.207    51.367    -6.048    14.575    41.334
  15     -11.456    59.561   -48.105   -25.805     1.839    19.844
  16     -11.456    59.561   -48.105    25.805    -1.839    19.844
  17      27.996    64.802   -92.798    -0.000    -0.000   -44.477
  18      52.969   -39.061   -13.908     0.000    -0.000    85.148
  19      27.996    64.802   -92.798    -0.000     0.000    44.477
  20      52.969   -39.061   -13.908    -0.000     0.000   -85.148
  21      46.373   -90.591    44.218   -21.959     0.327   -46.901
  22      46.373   -90.591    44.218    21.959    -0.327   -46.901
  23      46.373   -90.591    44.218   -21.959    -0.327    46.901
  24      46.373   -90.591    44.218    21.959     0.327    46.901
  25     -74.450    59.758    14.692    52.384    25.168    39.596
  26     -74.450    59.758    14.692    52.384   -25.168   -39.596
  27     -74.450    59.758    14.692   -52.384    25.168   -39.596
  28     -74.450    59.758    14.692   -52.384   -25.168    39.596
```

At Cu2, atom 18 of the table, the tensor's principal values are 46.78, 55.07 and -101.85 V/Å². As 1 V/Å² is 10²⁰ V/m², Vzz = -10.185×10²¹ V/m², and η = |4.678 − (5.507)|/10.185 = 0.08. Its coupling is C_Q = eQVzz/h = 0.02418 × (-220) × (-10.185) = 54.181 MHz.

| Site | Atoms | Vzz (10²¹ V/m²) | η |
| --- | --- | --- | --- |
| B1 | 4 | +2.508 ± 0.045 | 0.35 ± 0.01 |
| O1 | 4 | +7.314 ± 0.236 | 0.46 ± 0.04 |
| O2 | 4 | +7.077 ± 0.102 | 0.91 ± 0.08 |
| O3 | 4 | +7.162 ± 0.184 | 0.50 ± 0.02 |
| Cu1 | 2 | -9.414 ± 1.034 | 0.52 ± 0.06 |
| Cu2 | 2 | -10.185 ± 1.070 | 0.08 ± 0.02 |
| Cu3 | 4 | -9.921 ± 0.892 | 0.18 ± 0.03 |
| Rb1 | 4 | +9.763 ± 0.422 | 0.82 ± 0.02 |

| Site | Nucleus | C_Q (MHz) | Lines with no applied or hyperfine field (MHz) |
| --- | --- | --- | --- |
| B1 | ¹¹B | +2.46 ± 0.04 | 1.26 |
| O1 | ¹⁷O | -4.53 ± 0.15 | 0.82, 1.31 |
| O2 | ¹⁷O | -4.38 ± 0.06 | 1.09, 1.18 |
| O3 | ¹⁷O | -4.43 ± 0.11 | 0.82, 1.27 |
| Cu1 | ⁶³Cu | +50.1 ± 5.5 | 26.2 |
| Cu2 | ⁶³Cu | +54.2 ± 5.7 | 27.1 |
| Cu3 | ⁶³Cu | +52.8 ± 4.7 | 26.5 |
| Rb1 | ⁸⁷Rb | +31.5 ± 1.4 | 17.4 |

## RbBO2, a competing phase

Within 0.02 Å its space group is R-3c, and its cell of 24 atoms has these vectors in Å, which fix x, y and z: a₁ = (0.0000, 0.0000, 7.5400); a₂ = (6.5763, 3.7968, 2.5133); a₃ = (-6.5763, 3.7968, 2.5133). Each atom's number in VASP's tables for this cell (a supercell has its own), its site and its fractional coordinates are:

```
  1 B1    0.75000 0.10988 0.89012
  2 B1    0.64012 0.10988 0.21977
  3 B1    0.85988 0.78023 0.89012
  4 B1    0.25000 0.89012 0.10988
  5 B1    0.35988 0.89012 0.78023
  6 B1    0.14012 0.21977 0.10988
  7 O1    0.04023 0.41953 0.20977
  8 O1    0.45977 0.79023 0.58047
  9 O1    0.25000 0.79023 0.20977
 10 O1    0.95977 0.58047 0.79023
 11 O1    0.54023 0.20977 0.41953
 12 O1    0.75000 0.20977 0.79023
 13 O2    0.25000 0.10499 0.89500
 14 O2    0.35500 0.79001 0.89500
 15 O2    0.14501 0.10499 0.20999
 16 O2    0.75000 0.89500 0.10499
 17 O2    0.64501 0.20999 0.10499
 18 O2    0.85500 0.89500 0.79001
 19 Rb1   0.75000 0.43877 0.56123
 20 Rb1   0.31123 0.43877 0.87755
 21 Rb1   0.18877 0.12245 0.56123
 22 Rb1   0.25000 0.56123 0.43877
 23 Rb1   0.68877 0.56123 0.12245
 24 Rb1   0.81123 0.87755 0.43877
```

| Site | Atoms in the cell | Neighbours (within 1.2 times either atom's nearest, as they are or scaled by covalent radii, with no atom but hydrogen between; a cation among anions lists only those) |
| --- | --- | --- |
| B1 | 6 | 3 O at 1.31–1.41 Å |
| O1 | 6 | 1 B at 1.31 Å; 5 Rb at 2.89–3.01 Å |
| O2 | 6 | 2 B at 1.41 Å; 2 Rb at 2.89 Å |
| Rb1 | 6 | 7 O at 2.89–3.01 Å |

The main run is in r²SCAN, on a 4×4×4 mesh of k-points. Its settings, its last cycles and its gradients are:

```
ENCUT = 600
LASPH = True
EDIFF = 4.8e-06
ISMEAR = 0
SIGMA = 0.03
METAGGA = R2SCAN
LEFG = True

       N       E                     dE             d eps       ncg     rms          rms(c)
DAV:   7    -0.271845002064E+03   -0.21081E-04   -0.27944E-04  3768   0.101E-01    0.124E-01
DAV:   8    -0.271845005116E+03   -0.30515E-05   -0.11848E-04  3504   0.860E-02    0.750E-02
DAV:   9    -0.271845003944E+03    0.11712E-05   -0.10328E-05  2112   0.310E-02
   1 F= -.27184500E+03 E0= -.27184500E+03  d E =-.784639E-21

Electric field gradients (V/A^2)
---------------------------------------------------------------------
 ion       V_xx      V_yy      V_zz      V_xy      V_xz      V_yz
---------------------------------------------------------------------
   1     -22.581    -3.369    25.950    -0.000    -0.000     0.024
   2      -8.173   -17.778    25.951     8.318    -0.021    -0.012
   3      -8.173   -17.778    25.951    -8.318     0.021    -0.012
   4     -22.581    -3.369    25.950    -0.000    -0.000     0.024
   5      -8.173   -17.778    25.951     8.318    -0.021    -0.012
   6      -8.173   -17.778    25.951    -8.318     0.021    -0.012
   7     -43.211    10.741    32.470    46.783     0.544    -0.295
   8     -43.210    10.741    32.469   -46.770    -0.536    -0.294
   9      37.806   -70.278    32.472     0.006     0.004     0.639
  10     -43.211    10.741    32.470    46.783     0.544    -0.295
  11     -43.210    10.741    32.469   -46.770    -0.536    -0.294
  12      37.806   -70.278    32.472     0.006     0.004     0.639
  13     -58.679    78.901   -20.221     0.006     0.004     0.690
  14      44.548   -24.326   -20.222   -59.592     0.590    -0.321
  15      44.547   -24.326   -20.221    59.604    -0.583    -0.321
  16     -58.679    78.901   -20.221     0.006     0.004     0.690
  17      44.548   -24.326   -20.222   -59.592     0.590    -0.321
  18      44.547   -24.326   -20.221    59.604    -0.583    -0.321
  19       3.944    -7.234     3.290     0.000     0.000     6.898
  20      -4.439     1.144     3.294    -4.843    -5.972    -3.447
  21      -4.434     1.144     3.290     4.839     5.972    -3.447
  22       3.944    -7.234     3.290     0.000     0.000     6.898
  23      -4.439     1.144     3.294    -4.843    -5.972    -3.447
  24      -4.434     1.144     3.290     4.839     5.972    -3.447
```

For an error bar it is repeated in LAK, on a 4×4×4 mesh of k-points. Its settings, its last cycles and its gradients are:

```
ENCUT = 600
LASPH = True
EDIFF = 4.8e-06
ISMEAR = 0
SIGMA = 0.03
METAGGA = LAK
LEFG = True

       N       E                     dE             d eps       ncg     rms          rms(c)
DAV:  22    -0.536646533141E+02    0.35099E-04   -0.70870E-05  2472   0.287E-02    0.170E-01
DAV:  23    -0.536646441491E+02    0.91651E-05   -0.85895E-06  1896   0.181E-02    0.137E-02
DAV:  24    -0.536646436290E+02    0.52006E-06   -0.46995E-06  1496   0.189E-02
   1 F= -.53664644E+02 E0= -.53664644E+02  d E =-.393543E-22

Electric field gradients (V/A^2)
---------------------------------------------------------------------
 ion       V_xx      V_yy      V_zz      V_xy      V_xz      V_yz
---------------------------------------------------------------------
   1     -22.753    -3.471    26.224    -0.000    -0.000     0.011
   2      -8.292   -17.933    26.224     8.349    -0.010    -0.006
   3      -8.292   -17.933    26.225    -8.349     0.010    -0.006
   4     -22.753    -3.471    26.224    -0.000    -0.000     0.011
   5      -8.292   -17.933    26.224     8.349    -0.010    -0.006
   6      -8.292   -17.933    26.225    -8.349     0.010    -0.006
   7     -42.581    11.646    30.935    47.013     0.221    -0.110
   8     -42.580    11.646    30.935   -47.002    -0.213    -0.110
   9      38.838   -69.774    30.936     0.006     0.004     0.263
  10     -42.581    11.646    30.935    47.013     0.221    -0.110
  11     -42.580    11.646    30.935   -47.002    -0.213    -0.110
  12      38.838   -69.774    30.936     0.006     0.004     0.263
  13     -58.351    78.356   -20.004     0.006     0.004     0.565
  14      44.214   -24.209   -20.005   -59.210     0.484    -0.262
  15      44.213   -24.209   -20.004    59.221    -0.477    -0.262
  16     -58.351    78.356   -20.004     0.006     0.004     0.565
  17      44.214   -24.209   -20.005   -59.210     0.484    -0.262
  18      44.213   -24.209   -20.004    59.221    -0.477    -0.262
  19       4.905    -7.558     2.653     0.000     0.000     8.955
  20      -4.441     1.783     2.657    -5.398    -7.753    -4.475
  21      -4.437     1.783     2.653     5.395     7.753    -4.475
  22       4.905    -7.558     2.653     0.000     0.000     8.955
  23      -4.441     1.783     2.657    -5.398    -7.753    -4.475
  24      -4.437     1.783     2.653     5.395     7.753    -4.475
```

At Rb1, atom 19 of the table, the tensor's principal values are 3.94, 6.70 and -10.65 V/Å². As 1 V/Å² is 10²⁰ V/m², Vzz = -1.065×10²¹ V/m², and η = |0.394 − (0.670)|/1.065 = 0.26. Its coupling is C_Q = eQVzz/h = 0.02418 × (133.5) × (-1.065) = -3.437 MHz.

| Site | Atoms | Vzz (10²¹ V/m²) | η |
| --- | --- | --- | --- |
| B1 | 6 | +2.595 ± 0.027 | 0.74 ± 0.01 |
| O1 | 6 | -7.025 ± 0.050 | 0.08 ± 0.04 |
| O2 | 6 | +7.893 ± 0.055 | 0.49 ± <0.01 |
| Rb1 | 6 | -1.065 ± 0.211 | 0.26 ± 0.03 |

| Site | Nucleus | C_Q (MHz) | Lines with no applied or hyperfine field (MHz) |
| --- | --- | --- | --- |
| B1 | ¹¹B | +2.55 ± 0.03 | 1.38 |
| O1 | ¹⁷O | +4.35 ± 0.03 | 0.66, 1.30 |
| O2 | ¹⁷O | -4.89 ± 0.03 | 0.90, 1.41 |
| Rb1 | ⁸⁷Rb | -3.44 ± 0.68 | 1.74 |

## Cu2O, a competing phase

Within 0.02 Å its space group is Pn-3m, and its cell of 6 atoms has these vectors in Å, which fix x, y and z: a₁ = (4.2335, 0.0000, 0.0000); a₂ = (0.0000, 4.2335, 0.0000); a₃ = (0.0000, 0.0000, 4.2335). Each atom's number in VASP's tables for this cell (a supercell has its own), its site and its fractional coordinates are:

```
  1 O1    0.50000 0.50000 0.50000
  2 O1    0.00000 0.00000 0.00000
  3 Cu1   0.25000 0.25000 0.75000
  4 Cu1   0.75000 0.25000 0.25000
  5 Cu1   0.25000 0.75000 0.25000
  6 Cu1   0.75000 0.75000 0.75000
```

| Site | Atoms in the cell | Neighbours (within 1.2 times either atom's nearest, as they are or scaled by covalent radii, with no atom but hydrogen between; a cation among anions lists only those) |
| --- | --- | --- |
| O1 | 2 | 4 Cu at 1.83 Å |
| Cu1 | 4 | 2 O at 1.83 Å |

The main run is in r²SCAN, on a 6×6×6 mesh of k-points. Its settings, its last cycles and its gradients are:

```
ENCUT = 600
LASPH = True
EDIFF = 1.2e-06
ISMEAR = 0
SIGMA = 0.03
METAGGA = R2SCAN
LEFG = True

       N       E                     dE             d eps       ncg     rms          rms(c)
DAV:  10    -0.583286174175E+02   -0.68963E-05   -0.34451E-07  1184   0.712E-03    0.344E-03
DAV:  11    -0.583286201859E+02   -0.27684E-05   -0.85373E-08  1152   0.273E-03    0.103E-03
DAV:  12    -0.583286204976E+02   -0.31173E-06   -0.36581E-08  1136   0.167E-03
   1 F= -.58328620E+02 E0= -.58328620E+02  d E =-.122884E-25

Electric field gradients (V/A^2)
---------------------------------------------------------------------
 ion       V_xx      V_yy      V_zz      V_xy      V_xz      V_yz
---------------------------------------------------------------------
   1       0.000    -0.000    -0.000    -0.000    -0.000    -0.000
   2      -0.000     0.000     0.000     0.000     0.000    -0.000
   3      -0.000    -0.000     0.000   -43.845    43.845    43.845
   4      -0.000    -0.000     0.000    43.845    43.845   -43.845
   5       0.000    -0.000     0.000    43.845   -43.845    43.845
   6      -0.000    -0.000     0.000   -43.845   -43.845   -43.845
```

For an error bar it is repeated in LAK, on a 6×6×6 mesh of k-points. Its settings, its last cycles and its gradients are:

```
ENCUT = 600
LASPH = True
EDIFF = 1.2e-06
ISMEAR = 0
SIGMA = 0.03
METAGGA = LAK
LEFG = True

       N       E                     dE             d eps       ncg     rms          rms(c)
DAV:  11     0.324133867441E+02   -0.13541E-04   -0.24336E-07  1152   0.353E-03    0.999E-04
DAV:  12     0.324133838316E+02   -0.29125E-05   -0.61153E-08  1184   0.318E-03    0.459E-04
DAV:  13     0.324133848336E+02    0.10020E-05   -0.20128E-08  1104   0.115E-03
   1 F= 0.32413385E+02 E0= 0.32413385E+02  d E =-.258771E-27

Electric field gradients (V/A^2)
---------------------------------------------------------------------
 ion       V_xx      V_yy      V_zz      V_xy      V_xz      V_yz
---------------------------------------------------------------------
   1      -0.000    -0.000    -0.000    -0.000    -0.000    -0.000
   2      -0.000    -0.000    -0.000     0.000     0.000     0.000
   3      -0.000     0.000    -0.000   -50.459    50.459    50.459
   4      -0.000     0.000    -0.000    50.459    50.459   -50.459
   5      -0.000     0.000    -0.000    50.459   -50.459    50.459
   6      -0.000     0.000     0.000   -50.459   -50.459   -50.459
```

At Cu1, atom 3 of the table, the tensor's principal values are 43.84, 43.85 and -87.69 V/Å². As 1 V/Å² is 10²⁰ V/m², Vzz = -8.769×10²¹ V/m², and η = |4.385 − (4.385)|/8.769 = 0.00. Its coupling is C_Q = eQVzz/h = 0.02418 × (-220) × (-8.769) = 46.647 MHz.

| Site | Atoms | Vzz (10²¹ V/m²) | η |
| --- | --- | --- | --- |
| O1 | 2 | +0.000 ± <0.001 | none |
| Cu1 | 4 | -8.769 ± 1.323 | 0.00 ± <0.01 |

| Site | Nucleus | C_Q (MHz) | Lines with no applied or hyperfine field (MHz) |
| --- | --- | --- | --- |
| Cu1 | ⁶³Cu | +46.6 ± 7.0 | 23.3 |

## Pictures

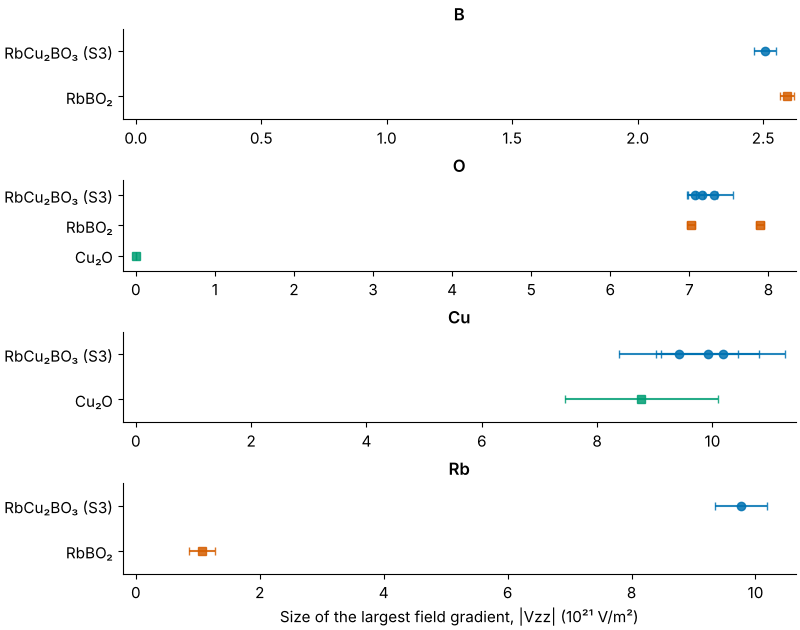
The size of the largest principal field gradient, |Vzz|, at each site of RbCu2BO3 (S3), as circles, and of its competing phases, as squares, in VASP's r²SCAN. A bar is the change to LAK. Each element has its own scale.

## Wall times

Each is the whole time from the start to the converged result. Like runs can differ several times over from one machine to another.

```
VASP, r²SCAN, field gradients, RbCu2BO3 (S3), 28 atoms, 600 eV, 4×4×3 k-points: 4.8 min on 16 virtual CPU cores (AMD EPYC)
VASP, LAK, field gradients, RbCu2BO3 (S3), 28 atoms, 600 eV, 4×4×3 k-points: 10.6 min on 16 virtual CPU cores (AMD EPYC)
VASP, r²SCAN, field gradients, RbBO2, 24 atoms, 600 eV, 4×4×4 k-points: 2.0 min on 16 virtual CPU cores (AMD EPYC)
VASP, LAK, field gradients, RbBO2, 24 atoms, 600 eV, 4×4×4 k-points: 4.5 min on 16 virtual CPU cores (AMD EPYC)
VASP, r²SCAN, field gradients, Cu2O, 6 atoms, 600 eV, 6×6×6 k-points: 2.4 min on 16 virtual CPU cores (Intel(R) Xeon(R) Processor)
VASP, LAK, field gradients, Cu2O, 6 atoms, 600 eV, 6×6×6 k-points: 0.50 min on 16 virtual CPU cores (AMD EPYC)
```

## Warnings and later runs

These are from the report's output for this calculation, and apply here too.

Warning: VASP freezes the atoms' inner shells, so their response is missing from its field gradients, and from their ±. In tests with a second program, our DFT code, freezing them usually left the gradients too large at B, often by more than such a ±. Any quadrupole coupling, splitting or resonance there would share that error.

Further known sources of error: the PAW files or their frozen cores.
